# Isotope shifts of the vibrations: K2Na2Ca10Ag3HgCl28, polymorph F1

The nominal charges in K2Na2Ca10Ag3HgCl28 are K +1, Na +1, Ca +2, Ag +1, Hg +1 and Cl -1.

The state of this polymorph that was run is F1-1.

The modes are from r²SCAN+rVV10, in our DFT code. The log of the vibrations tells of the spins.

Changing an isotope changes the masses and leaves the force constants alone, so the shifts show which atoms each line belongs to. The dynamical matrix was built again from the force constants that were calculated for the vibrations at Γ, with each of the elements below in turn given another mass, and modes were paired by the overlap of their eigenvectors. A star marks a pair whose squared overlap is under 0.7, where the new mass mixes neighbouring modes and the shift means little. The masses are physical constants.

| Element | Usual mass (amu) | Substituted mass (amu) |
| --- | --- | --- |
| Cl | 35.450 | 36.966 |
| K | 39.098 | 40.962 |
| Ca | 40.078 | 43.955 |
| Ag | 107.868 | 108.905 |

| cm⁻¹ | Symmetry | Cl's share (%), and shift with ³⁷Cl (cm⁻¹) | K's share (%), and shift with ⁴¹K (cm⁻¹) | Ca's share (%), and shift with ⁴⁴Ca (cm⁻¹) | Ag's share (%), and shift with ¹⁰⁹Ag (cm⁻¹) |
| --- | --- | --- | --- | --- | --- |
| 29.3 | A | 16, -0.10 | 1, 0.00 | 5, -0.07 | 9, -0.01 |
| 30.6 | A | 16, -0.10 | 1, -0.01 | 5, -0.07 | 16, -0.02 |
| 33.9 | A | 31, -0.22 | 1, 0.00 | 13, -0.22 | 43, -0.07 |
| 36.3 | A | 12, -0.09 | 1, -0.01 | 4, -0.07 | 56, -0.10 |
| 39.1 | A | 21, -0.17 | 0, 0.00 | 8, -0.16 | 56, -0.11 |
| 41.1 | A | 33, -0.29 | 1, -0.01 | 10, -0.20 | 51, -0.10 |
| 41.9 | A | 19, -0.17 | 1, -0.01 | 5, -0.10 | 55, -0.11 |
| 43.2 | A | 35, -0.32 | 1, -0.01 | 9, -0.19 | 40, -0.08 |
| 46.4 | A | 30, -0.30 | 1, -0.02 | 12, -0.28 | 48, -0.11 |
| 51.6 | A | 48, -0.52 | 15, -0.18 | 19, -0.46 | 15, -0.04 |
| 52.4 | A | 29, -0.32 | 1, -0.01 | 12, -0.32 | 55, -0.14 |
| 53.2 | A | 28, -0.32 | 1, -0.02 | 9, -0.22 | 45, -0.12 |
| 54.1 | A | 51, -0.59 | 1, -0.02 | 15, -0.40 | 25, -0.07 |
| 55.4 | A | 45, -0.52 | 3, -0.04 | 17, -0.44 | 28, -0.07 |
| 57.7 | A | 34, -0.41 | 6, -0.08 | 16, -0.42 | 40, -0.11 |
| 60.2 | A | 50, -0.64 | 3, -0.05 | 16, -0.47 | 25, -0.07 |
| 60.5 | A | 48, -0.61 | 7, -0.10 | 16, -0.46 | 17, -0.05 |
| 63.4 | A | 62, -0.82 | 6, -0.10 | 16, -0.48 | 11, -0.03 |
| 64.4 | A | 59, -0.79 | 6, -0.10 | 19, -0.59 | 13, -0.04 |
| 66.1 | A | 55, -0.77 | 9, -0.14 | 16, -0.49 | 9, -0.03 |
| 68.5 | A | 52, -0.74 | 12, -0.19 | 17, -0.57 | 3, -0.01 |
| 70.6 | A | 76, -1.12 | 2, -0.03 | 10, -0.33 | 9, -0.03 |
| 71.0 | A | 84, -1.24 | 3, -0.04 | 10, -0.35 | 1, 0.00 |
| 75.6 | A | 58, -0.92 | 9, -0.17 | 27, -1.00 | 5, -0.02 |
| 76.2 | A | 58, -0.92 | 7, -0.13 | 18, -0.65 | 4, -0.02 |
| 79.3 | A | 58, -0.97 | 3, -0.06 | 27, -1.07 | 3, -0.01 |
| 81.0 | A | 78, -1.32 | 3, -0.06 | 13, -0.53 | 1, 0.00 |
| 82.0 | A | 63, -1.11 | 11, -0.22 | 16, -0.70 | 4, -0.01 |
| 82.7 | A | 61, -1.04 | 14, -0.28 | 18, -0.64 | 2, -0.01 |
| 85.8 | A | 68, -1.23 | 5, -0.11 | 20, -0.79 | 3, -0.01 |
| 86.9 | A | 74, -1.37 | 6, -0.13 | 15, -0.71 | 1, -0.01 |
| 87.8 | A | 66, -1.21 | 18, -0.36 | 12, -0.51 | 1, 0.00 |
| 90.1 | A | 71, -1.33 | 7, -0.16 | 16, -0.69 | 1, 0.00 |
| 90.8 | A | 70, -1.31 | 4, -0.08 | 21, -0.91 | 3, -0.01 |
| 91.4 | A | 75, -1.42 | 4, -0.09 | 14, -0.59 | 2, -0.01 |
| 93.0 | A | 71, -1.41 | 3, -0.07 | 20, -0.97 | 3, -0.01 |
| 93.5 | A | 76, -1.44 | 3, -0.05 | 16, -0.62 | 2, -0.01 |
| 98.0 | A | 68, -1.41 | 4, -0.09 | 17, -0.90 | 4, -0.02 |
| 98.7 | A | 71, -1.46 | 4, -0.09 | 15, -0.68 | 4, -0.02 |
| 100.2 | A | 76, -1.59 | 3, -0.08 | 10, -0.49 | 5, -0.03 |
| 101.4 | A | 68, -1.45 | 11, -0.31 | 14, -0.67 | 5, -0.02 |
| 102.2 | A | 66, -1.39 | 3, -0.07 | 14, -0.71 | 2, -0.01 |
| 104.1 | A | 79, -1.71 | 4, -0.13 | 10, -0.46 | 4, -0.02 |
| 105.1 | A | 61, -1.35 | 15, -0.38 | 14, -0.69 | 4, -0.02 |
| 107.4 | A | 71, -1.60 | 8, -0.20 | 11, -0.57 | 5, -0.03 |
| 109.0 | A | 59, -1.35 | 20, -0.50 | 12, -0.71 | 5, -0.03 |
| 110.4 | A | 56, -1.27 | 21, -0.48 | 21, -1.06 | 0, 0.00 |
| 111.5 | A | 72, -1.66 | 2, -0.06 | 21, -1.09 | 1, -0.01 |
| 112.6 | A | 71, -1.66 | 10, -0.27 | 14, -0.75 | 2, -0.01 |
| 116.2 | A | 59, -1.44 | 20, -0.53 | 18, -1.01 | 1, -0.01 |
| 117.1 | A | 73, -1.80 | 10, -0.26 | 13, -0.78 | 2, -0.01 |
| 118.6 | A | 76, -1.88 | 5, -0.15 | 16, -0.88 | 2, -0.01 |
| 121.1 | A | 72, -1.89 | 3, -0.16* | 16, -1.02 | 2, -0.01 |
| 121.5 | A | 60, -1.48 | 14, -0.31* | 13, -0.73 | 3, -0.02 |
| 123.5 | A | 72, -1.83 | 3, -0.07 | 16, -0.95 | 2, -0.01 |
| 124.4 | A | 74, -1.94 | 2, -0.06 | 15, -0.85 | 3, -0.02 |
| 124.9 | A | 79, -2.02 | 4, -0.13 | 10, -0.57 | 4, -0.03 |
| 128.0 | A | 70, -1.89 | 12, -0.38 | 14, -0.85 | 3, -0.02 |
| 129.3 | A | 75, -2.07 | 6, -0.17 | 13, -0.82 | 2, -0.02 |
| 129.6 | A | 69, -1.83 | 5, -0.11 | 22, -1.45 | 1, -0.01 |
| 132.4 | A | 62, -1.72 | 5, -0.16 | 24, -1.53 | 2, -0.02 |
| 134.0 | A | 73, -2.03 | 2, -0.06 | 18, -1.12 | 2, -0.01 |
| 136.5 | A | 69, -1.99 | 6, -0.19 | 12, -0.73 | 2, -0.01 |
| 138.3 | A | 72, -2.09 | 7, -0.23 | 11, -0.76 | 2, -0.01 |
| 138.8 | A | 77, -2.23 | 4, -0.14 | 12, -0.75 | 3, -0.02 |
| 141.4 | A | 64, -1.90 | 4, -0.14 | 11, -0.68 | 5, -0.04 |
| 143.6 | A | 65, -1.92 | 3, -0.10 | 18, -1.44 | 4, -0.02 |
| 144.4 | A | 63, -1.88 | 7, -0.21 | 24, -1.47 | 1, -0.01 |
| 147.8 | A | 60, -1.83 | 5, -0.21 | 20, -1.43 | 1, -0.01 |
| 149.5 | A | 70, -2.19 | 9, -0.46 | 16, -1.15 | 1, -0.01 |
| 150.5 | A | 52, -1.64 | 20, -0.53 | 20, -1.46 | 1, -0.01 |
| 151.7 | A | 65, -2.09 | 1, -0.03 | 17, -1.18 | 0, 0.00 |
| 153.1 | A | 74, -2.31 | 2, -0.07 | 13, -0.94 | 2, -0.01 |
| 155.7 | A | 67, -2.19 | 4, -0.14 | 20, -1.50 | 2, -0.02 |
| 157.1 | A | 55, -1.83 | 4, -0.14 | 15, -1.03 | 1, -0.01 |
| 158.6 | A | 57, -1.89 | 2, -0.07 | 10, -0.77 | 1, -0.01 |
| 160.2 | A | 71, -2.33 | 14, -0.53 | 8, -0.59 | 1, -0.01 |
| 161.4 | A | 64, -2.11 | 3, -0.11 | 16, -1.17 | 1, -0.01 |
| 164.1 | A | 78, -2.67 | 4, -0.17 | 14, -1.16 | 3, -0.02 |
| 165.0 | A | 76, -2.57 | 8, -0.33 | 7, -0.48 | 1, -0.01 |
| 166.6 | A | 77, -2.68 | 9, -0.38 | 12, -0.89 | 0, 0.00 |
| 167.8 | A | 84, -2.94 | 4, -0.13 | 6, -0.53 | 0, 0.00 |
| 169.4 | A | 86, -2.99 | 4, -0.17 | 8, -0.57 | 1, -0.01 |
| 171.1 | A | 63, -2.20 | 22, -0.83 | 5, -0.44 | 1, -0.01 |
| 172.7 | A | 71, -2.55 | 17, -0.68 | 5, -0.46 | 0, 0.00 |
| 174.6 | A | 77, -2.78 | 1, -0.03 | 15, -1.19 | 2, -0.01 |
| 175.4 | A | 79, -2.87 | 5, -0.14 | 12, -1.03 | 2, -0.02 |
| 176.9 | A | 84, -3.07 | 1, -0.03 | 12, -1.03 | 3, -0.03 |
| 178.5 | A | 76, -2.83 | 3, -0.11 | 14, -1.18 | 2, -0.01 |
| 179.4 | A | 74, -2.77 | 7, -0.27 | 14, -1.21 | 3, -0.02 |
| 182.8 | A | 84, -3.20 | 1, -0.05 | 8, -0.71 | 5, -0.04 |
| 183.2 | A | 86, -3.23 | 1, -0.04 | 7, -0.68 | 1, 0.00 |
| 187.2 | A | 82, -3.19 | 1, -0.03 | 10, -1.01 | 4, -0.04 |
| 189.1 | A | 88, -3.45 | 1, -0.07 | 9, -0.89 | 1, -0.01 |
| 190.7 | A | 78, -3.14 | 8, -0.37 | 11, -1.09 | 1, -0.01 |
| 191.2 | A | 86, -3.40 | 0, -0.04* | 10, -1.13* | 2, -0.02 |
| 191.5 | A | 75, -2.91 | 8, -0.27* | 13, -1.02* | 0, 0.00 |
| 194.4 | A | 78, -3.14 | 0, -0.01 | 16, -1.58 | 2, -0.02 |
| 198.8 | A | 73, -3.01 | 0, -0.02 | 22, -2.01 | 1, -0.01 |
| 200.8 | A | 64, -2.61 | 0, -0.01 | 35, -2.89 | 1, -0.01 |
| 202.5 | A | 77, -3.22 | 0, -0.02 | 21, -1.85 | 1, -0.01 |
| 205.5 | A | 72, -3.12 | 1, -0.06 | 25, -2.48 | 0, 0.00 |
| 207.4 | A | 69, -3.00 | 0, -0.01 | 26, -2.67 | 0, 0.00 |
| 208.8 | A | 72, -3.14 | 0, -0.01 | 27, -2.69 | 0, 0.00 |
| 211.2 | A | 69, -3.05 | 0, -0.01 | 30, -3.02 | 1, -0.01 |
| 211.6 | A | 76, -3.36 | 1, -0.06 | 21, -2.07 | 1, -0.01 |
| 213.7 | A | 67, -2.96 | 0, -0.01 | 29, -2.85 | 3, -0.03 |
| 214.6 | A | 46, -2.01 | 0, 0.00 | 54, -4.92 | 0, 0.00 |
| 217.3 | A | 59, -2.67 | 0, -0.01 | 40, -3.93 | 0, 0.00 |
| 219.9 | A | 64, -2.87 | 0, -0.01 | 34, -3.31 | 0, 0.00 |
| 220.7 | A | 53, -2.39 | 0, -0.01 | 47, -4.34 | 0, 0.00 |
| 222.0 | A | 59, -2.64 | 0, -0.01 | 35, -3.04 | 1, -0.01 |
| 225.5 | A | 78, -3.67 | 0, -0.01 | 22, -2.38 | 0, 0.00 |
| 229.0 | A | 47, -2.17 | 0, -0.02 | 30, -3.32 | 0, 0.00 |
| 233.7 | A | 46, -2.17 | 0, -0.01 | 44, -4.56 | 0, 0.00 |
| 239.7 | A | 35, -1.71 | 0, -0.02 | 49, -4.90 | 0, -0.01 |
| 241.8 | A | 52, -2.56 | 1, -0.03 | 46, -4.81 | 0, 0.00 |
| 246.1 | A | 51, -2.63 | 0, -0.02 | 48, -5.42 | 0, 0.00 |
| 246.7 | A | 49, -2.45 | 1, -0.03 | 49, -5.29* | 0, 0.00 |
| 248.7 | A | 51, -2.65 | 0, 0.00 | 48, -4.81* | 0, 0.00 |
| 249.1 | A | 50, -2.55 | 0, -0.01 | 50, -5.94* | 0, 0.00 |
| 250.0 | A | 55, -2.78 | 0, 0.00 | 45, -4.88 | 0, 0.00 |
| 251.7 | A | 51, -2.61 | 0, 0.00 | 49, -5.20 | 0, 0.00 |
| 253.2 | A | 45, -2.30 | 0, -0.01 | 54, -5.97 | 0, 0.00 |
| 255.7 | A | 47, -2.45 | 0, -0.01 | 53, -5.76* | 0, 0.00 |
| 256.5 | A | 43, -2.27 | 0, 0.00 | 57, -6.38 | 0, 0.00 |
| 257.5 | A | 52, -2.72 | 0, 0.00 | 47, -5.31 | 0, 0.00 |
| 259.7 | A | 44, -2.30 | 0, 0.00 | 55, -6.09 | 0, 0.00 |
| 261.9 | A | 48, -2.56 | 0, -0.01 | 50, -5.72 | 0, 0.00 |
| 264.8 | A | 47, -2.54 | 0, -0.01 | 51, -6.06 | 0, 0.00 |
| 268.4 | A | 32, -1.76 | 0, -0.02 | 67, -7.48 | 0, 0.00 |
| 270.3 | A | 46, -2.47 | 0, -0.01 | 52, -5.98 | 0, 0.00 |
| 271.8 | A | 41, -2.24 | 0, -0.02 | 57, -6.67 | 0, 0.00 |
| 276.7 | A | 45, -2.51 | 0, -0.01 | 54, -6.43 | 0, 0.00 |
| 281.6 | A | 44, -2.49 | 0, 0.00 | 56, -6.84 | 0, 0.00 |

For a small change of mass, or a mode that the element dominates, and unless the mode mixes with a near one of its own symmetry, a shift is close to ω[√(1 − s(1 − m/m′)) − 1], where m and m′ are the two masses and s is the element's share of the kinetic energy. That is exact for a diatomic molecule, and for any mode to first order in the change of mass. For the mode at 268 cm⁻¹ (A) with ⁴⁴Ca that is 268.4 × [√(1 − 0.671 × 0.0882) − 1] = -8.06 cm⁻¹, against -7.48 from the whole matrix. The shifts are harmonic, and leave out the change of volume and the disorder of a mixture of isotopes.

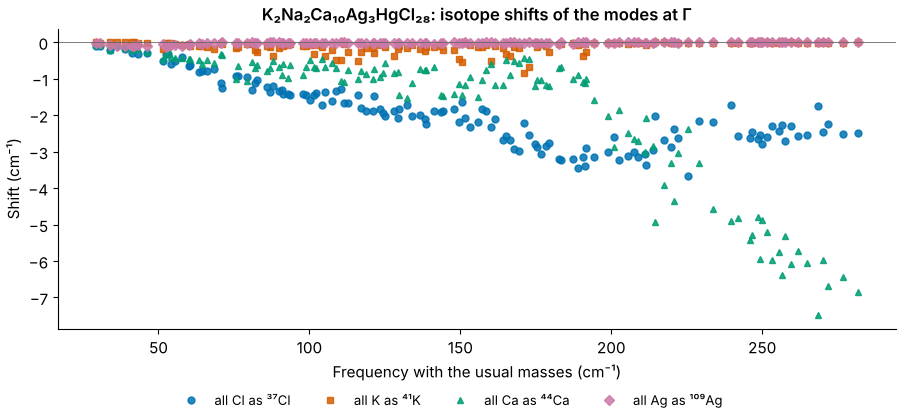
How far each real mode at Γ of polymorph F1 of K2Na2Ca10Ag3HgCl28 moves when all atoms of one element are given another isotope's mass.
